# Powder patterns and thermal motion: K4CrIr2O8, polymorph S1

DFT here is VASP in r²SCAN+rVV10.

The nominal charges in K4CrIr2O8 are K +1, Cr +4, Ir +4 and O -2.

The phonons here are calculated in the learned interatomic potential that was used for the structure search.

A powder pattern is how a laboratory would recognise the phase. The lines' places follow from the cell by Bragg's law, λ = 2d sin θ, and their strengths from the structure factor F = Σ f·exp(−2π² g·U·g)·exp(2πi g·r), summed over the atoms. Here g is the reciprocal vector of length 1/d, r an atom's place, U its tensor of mean square displacements, and f its scattering strength. For X-rays f starts at the atomic number and falls with sin θ/λ, and for neutrons it's a fixed length, which doesn't grow with the atomic number. Both come from standard tables for neutral, natural atoms. The wavelength is set to λ = 1.5406 Å (copper Kα₁) throughout.

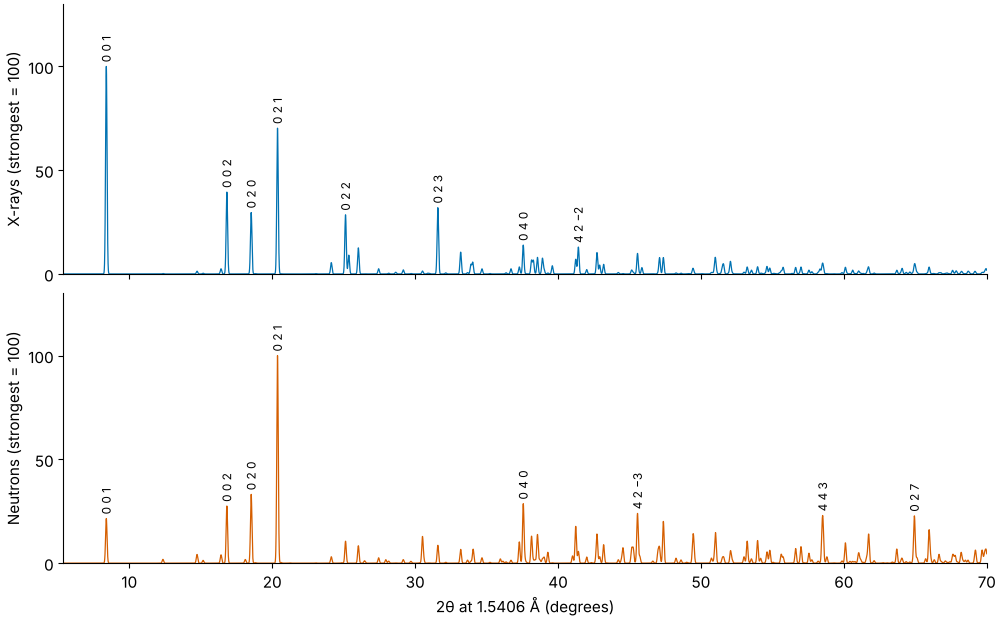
The calculated powder pattern of S1, for X-rays (top) and neutrons (bottom). Lines are given a full width of 0.12°, and some strong peaks are labelled, in the conventional cell of S1, by the reflection that adds the most at their top.

## Polymorph S1

DFT's static cell, in C2/m, has a = 10.768, b = 9.419 and c = 10.453 Å, with α = 90.0°, β = 92.6° and γ = 90.0°. The thermal strain comes from the learned potential's phonons in twelve strained cells. To first order it is the elastic compliance times Σ E·γ/V, where E is a mode's energy with its zero-point part, γ its Grüneisen tensor and V the volume. At 300 K that gives 0.30%, 1.60% and 0.84% along a, b and c. The cell then has a = 10.801, b = 9.570 and c = 10.541 Å, with α = 90.0°, β = 92.6° and γ = 90.0°, which is 2.8% larger in volume. The fractional coordinates are left as DFT's.

### Thermal motion

An atom of mass m has U = Σ E·e·e*/(m·ω²), averaged over the mesh's wave vectors and summed over the branches, where E is a mode's energy with its zero-point part and e the atom's part of its eigenvector. These come from the learned potential's harmonic phonons, on a mesh of 10×10×6. A finite mesh misses a little of the longest waves' motion. At 300 K the distinct sites have the following, in Å², with B = 8π²U for the mean.

| Element and Wyckoff letter | x | y | z | Least U | Middle | Greatest | Mean U | B |
| --- | --- | --- | --- | --- | --- | --- | --- | --- |
| O j | 0.4940 | 0.2267 | 0.8800 | 0.0085 | 0.0106 | 0.0305 | 0.0165 | 1.30 |
| O j | 0.2538 | 0.2430 | 0.1470 | 0.0099 | 0.0101 | 0.0346 | 0.0182 | 1.43 |
| O i | 0.6512 | 0.0000 | 0.4844 | 0.0173 | 0.0291 | 0.0296 | 0.0253 | 2.00 |
| O i | 0.8638 | 0.0000 | 0.3596 | 0.0123 | 0.0223 | 0.0235 | 0.0194 | 1.53 |
| O j | 0.1497 | 0.1424 | 0.4190 | 0.0162 | 0.0217 | 0.0335 | 0.0238 | 1.88 |
| K j | 0.4053 | 0.2174 | 0.3537 | 0.0146 | 0.0225 | 0.0265 | 0.0212 | 1.67 |
| K i | 0.0761 | 0.0000 | 0.1984 | 0.0169 | 0.0216 | 0.0387 | 0.0257 | 2.03 |
| K i | 0.6549 | 0.0000 | 0.2164 | 0.0187 | 0.0233 | 0.0282 | 0.0234 | 1.85 |
| Cr i | 0.8047 | 0.0000 | 0.5020 | 0.0115 | 0.0182 | 0.0205 | 0.0167 | 1.32 |
| Ir j | 0.3610 | 0.2400 | 0.0020 | 0.0065 | 0.0092 | 0.0189 | 0.0115 | 0.91 |

| T (K) | Mean U of O | Mean U of K | Mean U of Cr | Mean U of Ir |
| --- | --- | --- | --- | --- |
| 0 | 0.0044 | 0.0040 | 0.0023 | 0.0011 |
| 100 | 0.0082 | 0.0085 | 0.0060 | 0.0040 |
| 200 | 0.0140 | 0.0155 | 0.0113 | 0.0077 |
| 300 | 0.0202 | 0.0229 | 0.0167 | 0.0115 |
| 400 | 0.0265 | 0.0303 | 0.0221 | 0.0153 |
| 600 | 0.0393 | 0.0452 | 0.0331 | 0.0230 |
| 900 | 0.0586 | 0.0677 | 0.0495 | 0.0344 |

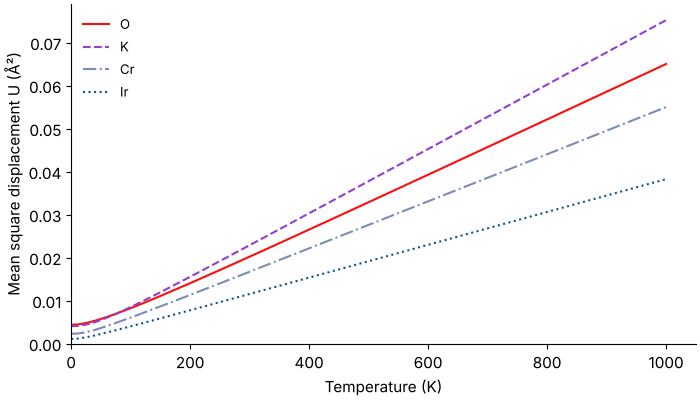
The harmonic mean square displacement along one direction in S1, averaged over directions and over each element's atoms. What remains at 0 K is zero-point motion.

### The strongest X-ray line, worked through

For 0 0 1, d = 10.5296 Å, so 2θ = 8.39° and sin θ/λ = 0.0475 per Å. Each element's sum is over its atoms in the calculated cell of 30, and holds their phases and thermal factors.

| Element | f (electrons) | Sum, real part | Imaginary part |
| --- | --- | --- | --- |
| O | 7.82 | −1.414 | 0.000 |
| K | 18.27 | −1.366 | 0.000 |
| Cr | 23.40 | −1.995 | 0.000 |
| Ir | 75.95 | 3.993 | 0.000 |

Adding f times each sum gives |F| = 220.6 electrons. The line's strength is |F|² times the number of equivalent reflections, 2, times the Lorentz and polarisation factor (1 + cos²2θ)/(sin²θ·cos θ) = 370.7. Neutrons have the same form without the factor 1 + cos²2θ.

### Lines

From 2θ = 3.1° to 70°, 138 distinct reflections reach 1% of the strongest for X-rays or for neutrons. Reflections that overlap are listed apart.

| h k l | d (Å) | 2θ (°) | Equivalents | X-ray F (electrons) | X-ray strength (strongest = 100) | Neutron F (fm) | Neutron strength (strongest = 100) |
| --- | --- | --- | --- | --- | --- | --- | --- |
| 0 0 1 | 10.5296 | 8.39 | 2 | 220.6 | 100.0 | 21.9 | 21.5 |
| 1 1 0 | 7.1594 | 12.35 | 4 | 10.6 | 0.2 | 6.6 | 1.8 |
| 1 1 −1 | 6.0056 | 14.74 | 4 | 31.8 | 1.3 | 11.9 | 4.2 |
| 1 1 1 | 5.8389 | 15.16 | 4 | 17.0 | 0.4 | 6.9 | 1.3 |
| 2 0 0 | 5.3948 | 16.42 | 2 | 68.8 | 2.5 | 18.4 | 4.0 |
| 0 0 2 | 5.2648 | 16.83 | 2 | 280.4 | 39.4 | 49.3 | 27.5 |
| 2 0 −1 | 4.8927 | 18.12 | 2 | 4.9 | 0.0 | 13.4 | 1.8 |
| 0 2 0 | 4.7849 | 18.53 | 2 | 268.1 | 29.6 | 59.4 | 33.1 |
| 0 2 1 | 4.3562 | 20.37 | 4 | 322.1 | 70.2 | 80.0 | 100.0 |
| 2 0 2 | 3.6848 | 24.13 | 2 | 151.5 | 5.5 | 23.4 | 3.1 |
| 0 2 2 | 3.5410 | 25.13 | 4 | 255.4 | 28.5 | 31.9 | 10.6 |
| 0 0 3 | 3.5099 | 25.36 | 2 | 205.6 | 9.1 | 0.3 | 0.0 |
| 2 2 −1 | 3.4209 | 26.03 | 4 | 176.0 | 12.6 | 29.4 | 8.4 |
| 3 1 0 | 3.3666 | 26.45 | 4 | 0.1 | 0.0 | 10.3 | 1.0 |
| 3 1 −1 | 3.2472 | 27.45 | 4 | 83.0 | 2.5 | 17.1 | 2.6 |
| 1 1 −3 | 3.1899 | 27.95 | 4 | 7.6 | 0.0 | 14.0 | 1.7 |
| 1 3 0 | 3.0590 | 29.17 | 4 | 78.7 | 2.0 | 14.7 | 1.7 |
| 1 3 1 | 2.9274 | 30.51 | 4 | 69.5 | 1.4 | 41.6 | 12.5 |
| 2 2 2 | 2.9194 | 30.60 | 4 | 11.3 | 0.0 | 15.0 | 1.6 |
| 0 2 3 | 2.8301 | 31.59 | 4 | 345.1 | 32.0 | 35.7 | 8.6 |
| 4 0 0 | 2.6974 | 33.19 | 2 | 295.2 | 10.5 | 46.4 | 6.6 |
| 1 3 −2 | 2.6600 | 33.67 | 4 | 51.6 | 0.6 | 15.6 | 1.5 |
| 4 0 −1 | 2.6422 | 33.90 | 2 | 196.5 | 4.4 | 17.8 | 0.9 |
| 0 0 4 | 2.6324 | 34.03 | 2 | 219.2 | 5.5 | 9.2 | 0.2 |
| 1 3 2 | 2.6302 | 34.06 | 4 | 16.7 | 0.1 | 33.4 | 6.5 |
| 4 0 1 | 2.5848 | 34.68 | 2 | 150.1 | 2.5 | 30.2 | 2.6 |
| 1 1 −4 | 2.4953 | 35.96 | 4 | 10.3 | 0.0 | 19.6 | 2.0 |
| 4 0 −2 | 2.4464 | 36.71 | 2 | 160.5 | 2.5 | 23.2 | 1.4 |
| 2 0 −4 | 2.4095 | 37.29 | 2 | 190.1 | 3.4 | 64.2 | 10.2 |
| 0 4 0 | 2.3924 | 37.56 | 2 | 388.6 | 13.9 | 107.5 | 28.3 |
| 3 3 0 | 2.3865 | 37.66 | 4 | 20.7 | 0.1 | 21.7 | 2.3 |
| 4 0 2 | 2.3574 | 38.14 | 2 | 269.7 | 6.5 | 73.7 | 13.0 |
| 4 2 0 | 2.3497 | 38.27 | 4 | 190.2 | 6.4 | 16.5 | 1.3 |
| 3 3 −1 | 2.3428 | 38.39 | 4 | 23.3 | 0.1 | 17.7 | 1.5 |
| 0 4 1 | 2.3330 | 38.56 | 4 | 214.5 | 8.0 | 54.3 | 13.8 |
| 2 0 4 | 2.3244 | 38.71 | 2 | 7.9 | 0.0 | 24.9 | 1.4 |
| 4 2 −1 | 2.3130 | 38.91 | 4 | 209.4 | 7.5 | 20.1 | 1.9 |
| 0 2 4 | 2.3064 | 39.02 | 4 | 109.3 | 2.0 | 24.8 | 2.8 |
| 1 3 3 | 2.2915 | 39.29 | 4 | 52.6 | 0.5 | 34.1 | 5.2 |
| 4 2 1 | 2.2742 | 39.60 | 4 | 155.3 | 3.9 | 6.2 | 0.2 |
| 3 3 −2 | 2.1988 | 41.02 | 4 | 18.0 | 0.0 | 28.9 | 3.5 |
| 4 0 −3 | 2.1875 | 41.24 | 2 | 300.2 | 6.7 | 91.7 | 17.4 |
| 4 2 −2 | 2.1782 | 41.42 | 4 | 213.3 | 6.7 | 27.7 | 3.2 |
| 0 4 2 | 2.1781 | 41.42 | 4 | 204.7 | 6.2 | 24.7 | 2.5 |
| 3 3 2 | 2.1493 | 42.00 | 4 | 117.9 | 2.0 | 22.5 | 2.0 |
| 3 1 −4 | 2.1181 | 42.65 | 4 | 6.4 | 0.0 | 19.0 | 1.4 |
| 4 2 2 | 2.1147 | 42.72 | 4 | 273.0 | 10.3 | 58.9 | 13.5 |
| 0 0 5 | 2.1059 | 42.91 | 2 | 248.3 | 4.2 | 39.8 | 3.1 |
| 4 0 3 | 2.0931 | 43.19 | 2 | 259.2 | 4.5 | 67.0 | 8.6 |
| 5 1 1 | 2.0468 | 44.22 | 4 | 73.4 | 0.7 | 21.2 | 1.6 |
| 1 1 −5 | 2.0371 | 44.44 | 4 | 2.3 | 0.0 | 20.3 | 1.5 |
| 2 4 −2 | 2.0331 | 44.53 | 4 | 2.2 | 0.0 | 29.8 | 3.2 |
| 3 1 4 | 2.0320 | 44.55 | 4 | 37.1 | 0.2 | 34.2 | 4.2 |
| 2 4 2 | 2.0066 | 45.15 | 4 | 122.2 | 1.8 | 43.5 | 6.7 |
| 3 3 −3 | 2.0019 | 45.26 | 4 | 76.1 | 0.7 | 43.7 | 6.7 |
| 4 2 −3 | 1.9895 | 45.56 | 4 | 286.3 | 9.8 | 82.4 | 23.6 |
| 1 3 4 | 1.9827 | 45.72 | 4 | 2.3 | 0.0 | 28.7 | 2.9 |
| 0 4 3 | 1.9769 | 45.87 | 4 | 161.1 | 3.1 | 1.1 | 0.0 |
| 2 0 5 | 1.9321 | 46.99 | 2 | 81.9 | 0.4 | 56.8 | 5.3 |
| 4 0 −4 | 1.9284 | 47.09 | 2 | 229.6 | 2.9 | 56.0 | 5.1 |
| 0 2 5 | 1.9275 | 47.11 | 4 | 214.0 | 5.1 | 26.2 | 2.2 |
| 4 2 3 | 1.9177 | 47.37 | 4 | 268.5 | 7.9 | 78.7 | 20.1 |
| 1 5 0 | 1.8845 | 48.25 | 4 | 67.9 | 0.5 | 27.5 | 2.4 |
| 2 4 −3 | 1.8718 | 48.60 | 4 | 60.7 | 0.4 | 22.2 | 1.5 |
| 4 0 4 | 1.8424 | 49.43 | 2 | 212.3 | 2.2 | 70.4 | 7.5 |
| 2 4 3 | 1.8410 | 49.47 | 4 | 53.1 | 0.3 | 40.4 | 4.9 |
| 2 2 −5 | 1.8396 | 49.51 | 4 | 76.5 | 0.6 | 37.6 | 4.3 |
| 6 0 0 | 1.7983 | 50.73 | 2 | 113.8 | 0.6 | 40.1 | 2.3 |
| 2 2 5 | 1.7916 | 50.93 | 4 | 80.3 | 0.6 | 25.2 | 1.8 |
| 4 4 0 | 1.7899 | 50.98 | 4 | 208.1 | 4.0 | 13.6 | 0.5 |
| 4 2 −4 | 1.7886 | 51.02 | 4 | 212.7 | 4.2 | 69.4 | 13.8 |
| 4 4 −1 | 1.7734 | 51.49 | 4 | 180.1 | 2.9 | 2.6 | 0.0 |
| 5 3 −1 | 1.7732 | 51.49 | 4 | 14.2 | 0.0 | 27.9 | 2.2 |
| 0 4 4 | 1.7705 | 51.58 | 4 | 212.3 | 4.1 | 16.7 | 0.8 |
| 1 5 2 | 1.7698 | 51.60 | 4 | 28.5 | 0.1 | 22.8 | 1.5 |
| 4 4 1 | 1.7558 | 52.04 | 4 | 173.7 | 2.7 | 15.8 | 0.7 |
| 0 0 6 | 1.7549 | 52.07 | 2 | 284.8 | 3.6 | 61.9 | 5.3 |
| 5 3 1 | 1.7513 | 52.19 | 4 | 65.3 | 0.4 | 21.2 | 1.2 |
| 6 0 −2 | 1.7260 | 53.01 | 2 | 140.5 | 0.8 | 47.6 | 3.1 |
| 4 2 4 | 1.7193 | 53.23 | 4 | 199.6 | 3.3 | 62.7 | 10.5 |
| 4 4 −2 | 1.7105 | 53.53 | 4 | 147.4 | 1.8 | 27.2 | 2.0 |
| 4 0 −5 | 1.6979 | 53.96 | 2 | 242.1 | 2.4 | 83.7 | 9.2 |
| 2 4 −4 | 1.6977 | 53.97 | 4 | 115.6 | 1.1 | 25.8 | 1.7 |
| 2 0 −6 | 1.6917 | 54.17 | 2 | 79.2 | 0.3 | 42.0 | 2.3 |
| 4 4 2 | 1.6792 | 54.61 | 4 | 186.9 | 2.8 | 30.8 | 2.4 |
| 6 0 2 | 1.6785 | 54.64 | 2 | 154.2 | 0.9 | 48.5 | 3.0 |
| 6 2 −1 | 1.6734 | 54.82 | 4 | 161.3 | 2.0 | 38.3 | 3.7 |
| 5 3 2 | 1.6733 | 54.82 | 4 | 30.6 | 0.1 | 30.8 | 2.4 |
| 6 2 1 | 1.6512 | 55.61 | 4 | 135.9 | 1.4 | 41.1 | 4.2 |
| 0 2 6 | 1.6476 | 55.75 | 4 | 204.0 | 3.1 | 34.1 | 2.9 |
| 4 0 5 | 1.6244 | 56.62 | 2 | 257.4 | 2.4 | 65.2 | 5.2 |
| 6 2 −2 | 1.6236 | 56.65 | 4 | 106.7 | 0.8 | 29.8 | 2.1 |
| 4 4 −3 | 1.6144 | 57.00 | 4 | 214.9 | 3.3 | 57.6 | 8.0 |
| 4 2 −5 | 1.6002 | 57.55 | 4 | 158.3 | 1.8 | 43.5 | 4.5 |
| 2 2 −6 | 1.5950 | 57.76 | 4 | 80.3 | 0.4 | 23.1 | 1.3 |
| 0 4 5 | 1.5808 | 58.33 | 4 | 184.4 | 2.3 | 7.6 | 0.1 |
| 0 6 1 | 1.5770 | 58.48 | 4 | 220.0 | 3.3 | 79.2 | 14.5 |
| 4 4 3 | 1.5753 | 58.55 | 4 | 219.0 | 3.2 | 78.2 | 14.1 |
| 5 3 3 | 1.5689 | 58.81 | 4 | 45.4 | 0.1 | 36.4 | 3.0 |
| 6 2 −3 | 1.5437 | 59.87 | 4 | 99.0 | 0.6 | 21.8 | 1.1 |
| 4 2 5 | 1.5382 | 60.10 | 4 | 223.9 | 3.2 | 65.7 | 9.6 |
| 0 6 2 | 1.5265 | 60.61 | 4 | 169.4 | 1.8 | 19.5 | 0.8 |
| 6 0 −4 | 1.5175 | 61.01 | 2 | 174.4 | 0.9 | 51.2 | 2.8 |
| 2 6 −1 | 1.5164 | 61.06 | 4 | 98.6 | 0.6 | 33.7 | 2.5 |
| 1 3 6 | 1.5138 | 61.18 | 4 | 75.7 | 0.4 | 27.3 | 1.6 |
| 0 0 7 | 1.5042 | 61.61 | 2 | 134.6 | 0.5 | 42.0 | 1.9 |
| 4 0 −6 | 1.5027 | 61.68 | 2 | 200.4 | 1.2 | 27.4 | 0.8 |
| 4 4 −4 | 1.5014 | 61.73 | 4 | 209.3 | 2.6 | 79.2 | 13.3 |
| 6 2 3 | 1.4931 | 62.12 | 4 | 86.8 | 0.4 | 23.8 | 1.2 |
| 4 4 4 | 1.4597 | 63.70 | 4 | 178.9 | 1.8 | 57.9 | 6.8 |
| 5 3 4 | 1.4534 | 64.01 | 4 | 48.0 | 0.1 | 24.1 | 1.2 |
| 0 6 3 | 1.4521 | 64.08 | 4 | 216.5 | 2.6 | 29.8 | 1.8 |
| 3 5 −4 | 1.4360 | 64.88 | 4 | 56.5 | 0.2 | 35.4 | 2.5 |
| 0 2 7 | 1.4350 | 64.93 | 4 | 248.8 | 3.3 | 95.4 | 18.0 |
| 3 3 −6 | 1.4347 | 64.95 | 4 | 73.1 | 0.3 | 35.1 | 2.4 |
| 4 2 −6 | 1.4336 | 65.00 | 4 | 213.1 | 2.4 | 33.5 | 2.2 |
| 6 4 −1 | 1.4313 | 65.12 | 4 | 109.6 | 0.6 | 34.1 | 2.3 |
| 7 1 −3 | 1.4197 | 65.72 | 4 | 43.7 | 0.1 | 33.0 | 2.1 |
| 0 4 6 | 1.4150 | 65.96 | 4 | 250.2 | 3.3 | 90.2 | 15.7 |
| 5 5 1 | 1.4131 | 66.06 | 4 | 59.6 | 0.2 | 37.4 | 2.7 |
| 3 5 4 | 1.4083 | 66.32 | 4 | 47.2 | 0.1 | 28.8 | 1.6 |
| 2 2 −7 | 1.4020 | 66.66 | 4 | 105.6 | 0.6 | 47.2 | 4.2 |
| 3 3 6 | 1.3938 | 67.10 | 4 | 61.3 | 0.2 | 23.4 | 1.0 |
| 4 4 −5 | 1.3847 | 67.60 | 4 | 183.7 | 1.7 | 40.7 | 3.1 |
| 7 3 −1 | 1.3833 | 67.68 | 4 | 65.7 | 0.2 | 36.1 | 2.4 |
| 2 4 −6 | 1.3813 | 67.79 | 4 | 64.3 | 0.2 | 43.4 | 3.5 |
| 4 2 6 | 1.3800 | 67.86 | 4 | 168.2 | 1.4 | 3.1 | 0.0 |
| 6 4 2 | 1.3740 | 68.20 | 4 | 122.9 | 0.7 | 45.2 | 3.8 |
| 7 3 1 | 1.3687 | 68.50 | 4 | 57.0 | 0.2 | 28.0 | 1.4 |
| 4 6 −1 | 1.3655 | 68.68 | 4 | 152.2 | 1.1 | 28.1 | 1.4 |
| 4 6 1 | 1.3574 | 69.15 | 4 | 141.1 | 0.9 | 30.1 | 1.6 |
| 1 7 0 | 1.3563 | 69.22 | 4 | 99.4 | 0.5 | 49.2 | 4.4 |
| 8 0 0 | 1.3487 | 69.66 | 2 | 155.6 | 0.6 | 77.8 | 5.4 |
| 6 4 −3 | 1.3476 | 69.73 | 4 | 90.9 | 0.4 | 31.5 | 1.8 |
| 8 0 −1 | 1.3455 | 69.85 | 2 | 209.4 | 1.0 | 72.3 | 4.7 |
| 7 1 −4 | 1.3439 | 69.94 | 4 | 47.1 | 0.1 | 28.8 | 1.5 |
| 4 4 5 | 1.3439 | 69.95 | 4 | 199.2 | 1.8 | 42.3 | 3.2 |
| 6 2 −5 | 1.3431 | 69.99 | 4 | 109.7 | 0.6 | 25.0 | 1.1 |

## Limits

As a test, six supercells were drawn from the harmonic phonons' own distribution of displacements, with zero-point motion. This is the rms force that the harmonic constants miss in them, as a share of the whole, at the first of 100, 300 and 600 K where it passes 40%. The test's supercell is smaller than the phonons', and has harmonic constants of its own. A large share need not shift an element's mean frequency much.

| T (K) | All atoms of S1 | O | K | Cr | Ir |
| --- | --- | --- | --- | --- | --- |
| 300 | 25% | 28% | 43% | 20% | 21% |

Texture, absorption, anomalous scattering and diffuse scattering are left out. The neutron pattern is the nuclei's alone, with no magnetic lines. Neutrons are strongly absorbed by natural Ir, and that absorption is left out. For K in S1 43% of the rms force isn't harmonic at 300 K, so that element's motion is rough from there. No separate long-range electric term is added to the phonons, so the splitting of longitudinal from transverse optical modes is missing at Γ and rough near it.
